# The orderings of Be6Si2SeCl24 on framework F2

The nominal charges in Be6Si2SeCl24 are Be +2, Si +4, Se +4 and Cl -1. This lists ways in which its elements can be arranged on one framework, each relaxed, atoms and cell together. These energies come from a learned interatomic potential, not from DFT, and are for static structures at zero pressure.

Framework F2 was taken from state S2. In its cell of 33 atoms, Si and Se share sites, which gives 3 arrangements. With the shared sites taken as alike it has space group P1, and 1 symmetry operations map the cell on itself. Symmetry leaves 3 distinct ones, and all were relaxed.

The mean cell, in Å and degrees: a 6.199, b 9.818, c 14.078, α 77.5, β 87.2, γ 80.5
Its other atoms, in fractional coordinates:
Be 0.428 0.503 0.887
Be 0.253 0.506 0.722
Be 0.080 0.500 0.557
Be 0.914 0.494 0.392
Be 0.752 0.493 0.224
Be 0.596 0.495 0.055
Cl 0.559 0.651 0.934
Cl 0.471 0.346 0.007
Cl 0.115 0.564 0.842
Cl 0.567 0.450 0.764
Cl 0.218 0.961 0.733
Cl 0.880 0.040 0.135
Cl 0.708 0.829 0.680
Cl 0.045 0.193 0.929
Cl 0.204 0.656 0.598
Cl 0.122 0.352 0.682
Cl 0.768 0.554 0.511
Cl 0.225 0.437 0.439
Cl 0.302 0.812 0.331
Cl 0.633 0.163 0.592
Cl 0.186 0.038 0.469
Cl 0.623 0.056 0.824
Cl 0.875 0.646 0.269
Cl 0.789 0.341 0.348
Cl 0.443 0.551 0.175
Cl 0.903 0.434 0.106
Cl 0.998 0.795 0.018
Cl 0.348 0.176 0.254
Cl 0.386 0.952 0.063
Cl 0.697 0.946 0.398
The shared sites:
1 0.067 0.994 0.017
2 0.523 0.014 0.698
3 0.382 0.993 0.355

Each line gives the elements on the shared sites in that order, the space group before relaxing if it isn't P1, the number of arrangements that symmetry makes the same as this one, the relaxed volume in Å³/atom, and the energy in meV per atom above the lowest state of Be6Si2SeCl24 that the search found. 

Se Si Si, ×1, 25.37, +9.7
Si Se Si, ×1, 24.21, 0.0
Si Si Se, ×1, 25.31, +7.4

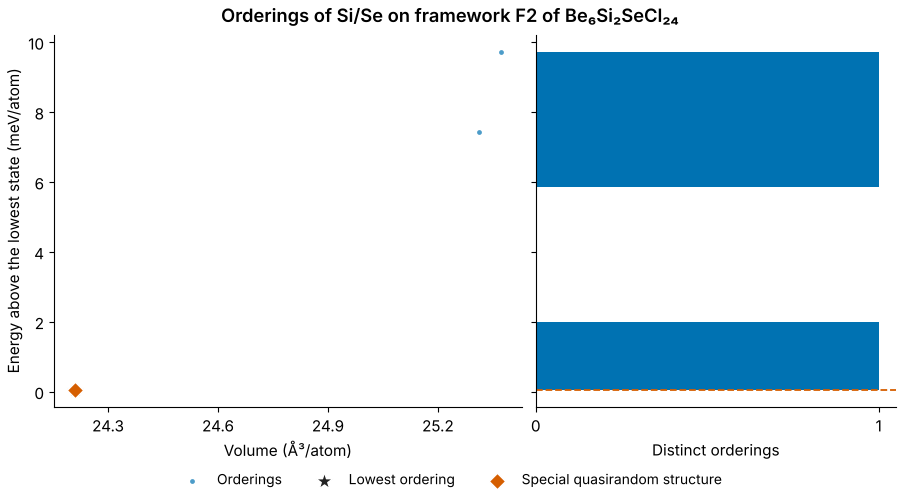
The 3 distinct orderings of Si/Se in the 33-atom cell of framework F2 lie from 0.0 to +9.7 meV/atom once relaxed. The special quasirandom structure lies at 0.0. The mean over all arrangements is +5.7.
